# Molecular dynamics: survival, melting and thermal motion: La2GaCu10Si5Sb6, polymorph F1 (part 2 of 2)

Calculated in a learned interatomic potential, except where DFT or a functional is named.

La2GaCu10Si5Sb6 is treated as an alloy, with no charges.

## Radial distributions

At 550 K:

| r (Å) | Si–Si | Si–Cu | Si–Ga | Si–Sb | Si–La | Cu–Cu | Cu–Ga | Cu–Sb | Cu–La | Ga–Ga | Ga–Sb | Ga–La | Sb–Sb | Sb–La | La–La |
| --- | --- | --- | --- | --- | --- | --- | --- | --- | --- | --- | --- | --- | --- | --- | --- |
| 2.05 | 0 | 0.01 | 0 | 0 | 0 | 0 | 0 | 0 | 0 | 0 | 0 | 0 | 0 | 0 | 0 |
| 2.15 | 0.03 | 0.28 | 0 | 0 | 0 | 0 | 0.04 | 0 | 0 | 0 | 0 | 0 | 0 | 0 | 0 |
| 2.25 | 0.83 | 2.30 | 0 | 0 | 0 | 0.06 | 0.79 | 0 | 0 | 0 | 0 | 0 | 0 | 0 | 0 |
| 2.35 | 4.73 | 5.76 | 0 | 0 | 0 | 0.57 | 2.81 | 0.16 | 0 | 0 | 0.02 | 0 | 0 | 0 | 0 |
| 2.45 | 7.69 | 6.87 | 0 | 0.06 | 0 | 2.04 | 3.84 | 1.39 | 0 | 0 | 0.05 | 0 | 0 | 0 | 0 |
| 2.55 | 6.26 | 5.01 | 0 | 0.38 | 0 | 3.50 | 3.44 | 4.16 | 0 | 0 | 1.04 | 0 | 0 | 0 | 0 |
| 2.65 | 4.11 | 2.79 | 0 | 0.71 | 0 | 3.66 | 2.84 | 5.39 | 0 | 0 | 3.76 | 0 | 0 | 0 | 0 |
| 2.75 | 1.96 | 1.40 | 0 | 0.39 | 0 | 2.54 | 1.55 | 4.57 | 0.01 | 0 | 5.75 | 0 | 0 | 0 | 0 |
| 2.85 | 0.77 | 0.56 | 0 | 0.13 | 0.03 | 1.57 | 0.78 | 2.73 | 0.19 | 0 | 4.21 | 0.11 | 0.02 | 0 | 0 |
| 2.95 | 0.22 | 0.20 | 0 | 0.03 | 0.25 | 0.87 | 0.26 | 1.43 | 0.68 | 0 | 3.27 | 0.72 | 0.12 | 0.02 | 0 |
| 3.05 | 0.12 | 0.07 | 0 | 0.07 | 1.21 | 0.54 | 0.08 | 0.64 | 1.68 | 0 | 1.99 | 3.10 | 0.48 | 0.62 | 0 |
| 3.15 | 0.16 | 0.02 | 0 | 0.26 | 2.72 | 0.33 | 0.02 | 0.32 | 2.53 | 0 | 0.98 | 6.73 | 0.86 | 2.53 | 0 |
| 3.25 | 0.49 | 0.01 | 0 | 0.62 | 3.61 | 0.23 | 0 | 0.19 | 3.20 | 0 | 0.65 | 9.19 | 1.31 | 5.40 | 0 |
| 3.35 | 1.50 | 0.02 | 0 | 1.03 | 2.96 | 0.20 | 0 | 0.24 | 2.66 | 0.21 | 0.54 | 6.78 | 1.82 | 6.37 | 0 |
| 3.45 | 2.56 | 0.07 | 0 | 1.39 | 1.58 | 0.22 | 0 | 0.27 | 2.29 | 0 | 0.98 | 4.19 | 2.20 | 5.21 | 0 |
| 3.55 | 3.16 | 0.18 | 0 | 1.58 | 0.61 | 0.29 | 0.03 | 0.34 | 1.89 | 0.19 | 1.39 | 1.47 | 2.34 | 3.48 | 0 |
| 3.65 | 2.59 | 0.43 | 0 | 1.33 | 0.19 | 0.38 | 0.10 | 0.38 | 1.35 | 1.09 | 2.01 | 0.59 | 2.27 | 2.36 | 0 |
| 3.75 | 2.10 | 0.87 | 0 | 1.03 | 0.08 | 0.55 | 0.24 | 0.42 | 1.04 | 1.88 | 2.29 | 0.09 | 2.06 | 1.91 | 0.08 |
| 3.85 | 2.24 | 1.34 | 0.06 | 0.85 | 0.09 | 0.79 | 0.52 | 0.42 | 0.75 | 2.76 | 2.10 | 0.06 | 1.91 | 1.56 | 0.30 |
| 3.95 | 2.92 | 1.72 | 0.18 | 0.96 | 0.18 | 0.96 | 0.76 | 0.44 | 0.40 | 3.93 | 1.97 | 0 | 1.72 | 1.38 | 1.44 |
| 4.05 | 3.49 | 1.87 | 0.58 | 1.18 | 0.41 | 1.21 | 0.90 | 0.47 | 0.28 | 6.02 | 1.96 | 0.02 | 1.87 | 1.15 | 4.38 |
| 4.15 | 3.19 | 1.66 | 0.95 | 1.42 | 0.45 | 1.31 | 0.83 | 0.55 | 0.20 | 6.64 | 1.91 | 0 | 2.00 | 0.79 | 6.23 |
| 4.25 | 2.35 | 1.53 | 1.10 | 1.40 | 0.36 | 1.37 | 0.77 | 0.68 | 0.20 | 6.67 | 1.45 | 0 | 1.79 | 0.45 | 6.74 |
| 4.35 | 1.22 | 1.42 | 0.65 | 1.19 | 0.28 | 1.22 | 0.86 | 0.84 | 0.15 | 5.16 | 1.11 | 0 | 1.46 | 0.15 | 4.80 |
| 4.45 | 0.56 | 1.20 | 0.38 | 1.10 | 0.14 | 1.19 | 1.41 | 0.94 | 0.10 | 3.59 | 0.76 | 0 | 1.05 | 0.05 | 3.20 |
| 4.55 | 0.43 | 1.14 | 0.06 | 0.94 | 0.06 | 1.15 | 2.07 | 1.09 | 0.08 | 1.63 | 0.41 | 0 | 0.65 | 0.01 | 1.46 |
| 4.65 | 0.67 | 1.40 | 0.02 | 0.64 | 0.02 | 1.19 | 2.78 | 1.30 | 0.09 | 0.78 | 0.20 | 0 | 0.37 | 0 | 0.66 |
| 4.75 | 1.13 | 1.90 | 0.04 | 0.42 | 0 | 1.15 | 3.29 | 1.53 | 0.18 | 0.16 | 0.29 | 0 | 0.23 | 0 | 0.17 |
| 4.85 | 1.08 | 2.10 | 0.14 | 0.42 | 0.01 | 1.13 | 3.51 | 1.68 | 0.40 | 0.15 | 0.64 | 0 | 0.09 | 0 | 0 |
| 4.95 | 0.88 | 1.99 | 0.34 | 0.56 | 0.07 | 0.93 | 2.91 | 1.70 | 0.79 | 0 | 1.13 | 0 | 0.13 | 0.02 | 0 |
| 5.05 | 0.48 | 1.45 | 0.57 | 0.71 | 0.14 | 0.74 | 2.10 | 1.39 | 1.23 | 0 | 1.72 | 0 | 0.27 | 0.04 | 0 |
| 5.15 | 0.22 | 0.89 | 0.63 | 0.79 | 0.30 | 0.56 | 1.42 | 1.04 | 1.91 | 0 | 1.82 | 0.06 | 0.46 | 0.09 | 0 |
| 5.25 | 0.22 | 0.54 | 0.51 | 0.77 | 0.44 | 0.49 | 0.71 | 0.65 | 2.34 | 0 | 1.52 | 0.15 | 0.75 | 0.19 | 0 |
| 5.35 | 0.47 | 0.40 | 0.28 | 0.71 | 0.48 | 0.52 | 0.29 | 0.44 | 2.64 | 0 | 1.03 | 0.44 | 0.85 | 0.42 | 0 |
| 5.45 | 0.55 | 0.42 | 0.17 | 0.67 | 0.45 | 0.59 | 0.12 | 0.39 | 2.58 | 0.04 | 0.57 | 0.79 | 0.81 | 0.63 | 0.01 |
| 5.55 | 0.75 | 0.53 | 0.14 | 0.69 | 0.38 | 0.69 | 0.04 | 0.44 | 2.29 | 0.20 | 0.22 | 1.17 | 0.67 | 1.12 | 0.02 |
| 5.65 | 0.87 | 0.79 | 0.34 | 0.88 | 0.37 | 0.81 | 0.02 | 0.61 | 1.81 | 0.19 | 0.17 | 1.27 | 0.51 | 1.68 | 0.14 |
| 5.75 | 0.93 | 1.03 | 0.74 | 1.18 | 0.56 | 0.91 | 0.06 | 0.83 | 1.27 | 0.51 | 0.29 | 0.88 | 0.48 | 2.15 | 0.55 |
| 5.85 | 1.14 | 1.08 | 1.24 | 1.39 | 0.61 | 1.04 | 0.15 | 1.09 | 0.82 | 2.60 | 0.45 | 0.57 | 0.72 | 2.24 | 1.82 |
| 5.95 | 1.54 | 0.97 | 1.56 | 1.51 | 0.70 | 1.22 | 0.40 | 1.26 | 0.46 | 4.05 | 0.68 | 0.21 | 1.35 | 1.72 | 4.81 |

At 675 K:

| r (Å) | Si–Si | Si–Cu | Si–Ga | Si–Sb | Si–La | Cu–Cu | Cu–Ga | Cu–Sb | Cu–La | Ga–Ga | Ga–Sb | Ga–La | Sb–Sb | Sb–La | La–La |
| --- | --- | --- | --- | --- | --- | --- | --- | --- | --- | --- | --- | --- | --- | --- | --- |
| 2.05 | 0 | 0.01 | 0 | 0 | 0 | 0 | 0 | 0 | 0 | 0 | 0 | 0 | 0 | 0 | 0 |
| 2.15 | 0.06 | 0.45 | 0 | 0 | 0 | 0 | 0.05 | 0 | 0 | 0 | 0 | 0 | 0 | 0 | 0 |
| 2.25 | 1.36 | 2.63 | 0 | 0 | 0 | 0.10 | 0.84 | 0.02 | 0 | 0 | 0 | 0 | 0 | 0 | 0 |
| 2.35 | 4.61 | 5.54 | 0 | 0 | 0 | 0.75 | 2.66 | 0.22 | 0 | 0 | 0 | 0 | 0 | 0 | 0 |
| 2.45 | 7.26 | 6.28 | 0 | 0.09 | 0 | 2.10 | 4.00 | 1.62 | 0 | 0 | 0.12 | 0 | 0 | 0 | 0 |
| 2.55 | 6.33 | 4.88 | 0 | 0.40 | 0 | 3.32 | 3.51 | 4.08 | 0 | 0 | 0.97 | 0 | 0 | 0 | 0 |
| 2.65 | 3.80 | 2.85 | 0 | 0.58 | 0 | 3.27 | 2.46 | 5.13 | 0 | 0 | 3.72 | 0 | 0 | 0 | 0 |
| 2.75 | 2.00 | 1.54 | 0 | 0.34 | 0 | 2.57 | 1.65 | 4.07 | 0.04 | 0 | 4.81 | 0 | 0 | 0 | 0 |
| 2.85 | 0.81 | 0.71 | 0 | 0.19 | 0.04 | 1.62 | 0.93 | 2.78 | 0.23 | 0 | 4.98 | 0.11 | 0.03 | 0.01 | 0 |
| 2.95 | 0.41 | 0.29 | 0 | 0.10 | 0.39 | 1.03 | 0.31 | 1.51 | 0.80 | 0.14 | 2.67 | 1.28 | 0.23 | 0.10 | 0 |
| 3.05 | 0.17 | 0.11 | 0 | 0.11 | 1.30 | 0.57 | 0.15 | 0.84 | 1.72 | 0 | 2.16 | 3.31 | 0.50 | 0.63 | 0 |
| 3.15 | 0.35 | 0.04 | 0 | 0.28 | 2.48 | 0.35 | 0.09 | 0.42 | 2.48 | 0.37 | 1.27 | 6.31 | 0.97 | 2.79 | 0 |
| 3.25 | 0.73 | 0.03 | 0 | 0.59 | 3.38 | 0.32 | 0.03 | 0.28 | 2.94 | 0 | 1.00 | 7.01 | 1.39 | 5.33 | 0 |
| 3.35 | 1.50 | 0.03 | 0 | 1.04 | 2.67 | 0.20 | 0.02 | 0.24 | 2.73 | 0.33 | 0.68 | 6.27 | 1.87 | 5.96 | 0 |
| 3.45 | 2.28 | 0.09 | 0 | 1.26 | 1.78 | 0.25 | 0.02 | 0.28 | 2.25 | 0.51 | 0.89 | 4.71 | 1.98 | 5.04 | 0 |
| 3.55 | 2.90 | 0.22 | 0 | 1.50 | 0.84 | 0.28 | 0.05 | 0.34 | 1.87 | 0.86 | 1.49 | 2.07 | 2.09 | 3.63 | 0 |
| 3.65 | 2.58 | 0.47 | 0 | 1.31 | 0.27 | 0.40 | 0.13 | 0.37 | 1.47 | 1.73 | 1.84 | 0.91 | 2.08 | 2.47 | 0.04 |
| 3.75 | 2.28 | 0.82 | 0 | 1.13 | 0.19 | 0.58 | 0.27 | 0.38 | 1.10 | 2.15 | 2.09 | 0.52 | 2.10 | 1.90 | 0.13 |
| 3.85 | 2.58 | 1.31 | 0.11 | 0.89 | 0.18 | 0.78 | 0.56 | 0.40 | 0.67 | 3.10 | 2.28 | 0.16 | 2.00 | 1.48 | 0.45 |
| 3.95 | 2.83 | 1.69 | 0.23 | 1.01 | 0.25 | 0.99 | 0.56 | 0.45 | 0.41 | 4.42 | 1.83 | 0.08 | 1.86 | 1.30 | 1.72 |
| 4.05 | 3.13 | 1.80 | 0.57 | 1.19 | 0.31 | 1.18 | 0.75 | 0.50 | 0.30 | 3.85 | 1.85 | 0.02 | 1.89 | 1.11 | 4.37 |
| 4.15 | 3.18 | 1.62 | 0.85 | 1.32 | 0.36 | 1.31 | 0.77 | 0.55 | 0.20 | 5.07 | 1.64 | 0.02 | 1.93 | 0.81 | 5.82 |
| 4.25 | 2.24 | 1.53 | 0.93 | 1.33 | 0.36 | 1.33 | 0.90 | 0.65 | 0.19 | 5.30 | 1.53 | 0 | 1.74 | 0.47 | 6.52 |
| 4.35 | 1.35 | 1.37 | 0.75 | 1.10 | 0.24 | 1.18 | 0.90 | 0.85 | 0.14 | 4.88 | 1.20 | 0.02 | 1.46 | 0.29 | 4.87 |
| 4.45 | 0.76 | 1.24 | 0.39 | 1.15 | 0.19 | 1.15 | 1.53 | 0.93 | 0.11 | 3.37 | 0.81 | 0.02 | 0.97 | 0.11 | 3.06 |
| 4.55 | 0.50 | 1.27 | 0.12 | 0.94 | 0.06 | 1.10 | 2.14 | 1.09 | 0.10 | 2.70 | 0.54 | 0 | 0.67 | 0.06 | 1.70 |
| 4.65 | 0.76 | 1.45 | 0.06 | 0.70 | 0.02 | 1.18 | 2.66 | 1.32 | 0.11 | 1.07 | 0.50 | 0 | 0.43 | 0.03 | 0.56 |
| 4.75 | 0.95 | 1.80 | 0.06 | 0.52 | 0 | 1.14 | 3.05 | 1.52 | 0.20 | 0.81 | 0.40 | 0 | 0.27 | 0.01 | 0.27 |
| 4.85 | 1.07 | 2.03 | 0.14 | 0.47 | 0.02 | 1.07 | 3.02 | 1.60 | 0.41 | 0.41 | 0.65 | 0 | 0.18 | 0 | 0.08 |
| 4.95 | 0.87 | 1.91 | 0.27 | 0.57 | 0.05 | 0.93 | 2.71 | 1.61 | 0.72 | 0.20 | 1.06 | 0.01 | 0.22 | 0.01 | 0.02 |
| 5.05 | 0.56 | 1.41 | 0.39 | 0.66 | 0.16 | 0.70 | 2.21 | 1.40 | 1.23 | 0.14 | 1.63 | 0.01 | 0.34 | 0.05 | 0 |
| 5.15 | 0.25 | 0.95 | 0.57 | 0.77 | 0.23 | 0.61 | 1.46 | 1.09 | 1.89 | 0.05 | 1.58 | 0.10 | 0.53 | 0.12 | 0.01 |
| 5.25 | 0.27 | 0.65 | 0.55 | 0.77 | 0.46 | 0.56 | 0.89 | 0.74 | 2.24 | 0.09 | 1.44 | 0.18 | 0.60 | 0.23 | 0 |
| 5.35 | 0.43 | 0.45 | 0.35 | 0.69 | 0.40 | 0.54 | 0.50 | 0.52 | 2.58 | 0 | 1.08 | 0.49 | 0.74 | 0.39 | 0.01 |
| 5.45 | 0.59 | 0.46 | 0.27 | 0.70 | 0.44 | 0.62 | 0.22 | 0.43 | 2.54 | 0.16 | 0.62 | 0.71 | 0.73 | 0.65 | 0.02 |
| 5.55 | 0.77 | 0.59 | 0.28 | 0.76 | 0.43 | 0.70 | 0.07 | 0.48 | 2.31 | 0.32 | 0.33 | 0.99 | 0.71 | 1.08 | 0.06 |
| 5.65 | 0.89 | 0.77 | 0.45 | 0.87 | 0.49 | 0.79 | 0.04 | 0.61 | 1.73 | 0.76 | 0.28 | 1.20 | 0.59 | 1.56 | 0.28 |
| 5.75 | 0.92 | 0.98 | 0.69 | 1.14 | 0.55 | 0.91 | 0.11 | 0.81 | 1.33 | 1.46 | 0.33 | 0.85 | 0.63 | 1.94 | 0.95 |
| 5.85 | 1.16 | 1.03 | 1.02 | 1.30 | 0.66 | 1.08 | 0.24 | 1.02 | 0.89 | 2.33 | 0.53 | 0.49 | 0.86 | 2.07 | 2.45 |
| 5.95 | 1.61 | 0.98 | 1.56 | 1.43 | 0.62 | 1.25 | 0.42 | 1.23 | 0.55 | 4.32 | 0.56 | 0.43 | 1.35 | 1.79 | 4.95 |

At 800 K:

| r (Å) | Si–Si | Si–Cu | Si–Ga | Si–Sb | Si–La | Cu–Cu | Cu–Ga | Cu–Sb | Cu–La | Ga–Ga | Ga–Sb | Ga–La | Sb–Sb | Sb–La | La–La |
| --- | --- | --- | --- | --- | --- | --- | --- | --- | --- | --- | --- | --- | --- | --- | --- |
| 2.05 | 0.01 | 0.02 | 0 | 0 | 0 | 0 | 0 | 0 | 0 | 0 | 0 | 0 | 0 | 0 | 0 |
| 2.15 | 0.09 | 0.47 | 0 | 0 | 0 | 0.01 | 0.13 | 0 | 0 | 0 | 0 | 0 | 0 | 0 | 0 |
| 2.25 | 1.44 | 2.72 | 0 | 0 | 0 | 0.19 | 0.88 | 0.03 | 0 | 0 | 0 | 0 | 0 | 0 | 0 |
| 2.35 | 4.91 | 5.44 | 0 | 0.01 | 0 | 0.96 | 2.30 | 0.36 | 0 | 0 | 0.02 | 0 | 0 | 0 | 0 |
| 2.45 | 7.09 | 5.91 | 0 | 0.09 | 0 | 2.09 | 3.83 | 1.79 | 0 | 0 | 0.15 | 0 | 0 | 0 | 0 |
| 2.55 | 5.23 | 4.80 | 0 | 0.37 | 0 | 3.05 | 3.37 | 3.99 | 0 | 0 | 1.09 | 0 | 0 | 0 | 0 |
| 2.65 | 3.55 | 2.71 | 0 | 0.55 | 0 | 3.07 | 2.70 | 4.74 | 0 | 0 | 3.17 | 0 | 0 | 0 | 0 |
| 2.75 | 2.18 | 1.64 | 0 | 0.39 | 0.01 | 2.35 | 1.55 | 3.81 | 0.04 | 0 | 4.63 | 0 | 0 | 0 | 0 |
| 2.85 | 1.09 | 0.83 | 0 | 0.22 | 0.11 | 1.62 | 0.94 | 2.72 | 0.26 | 0.15 | 4.53 | 0.11 | 0.07 | 0.01 | 0 |
| 2.95 | 0.61 | 0.42 | 0 | 0.20 | 0.41 | 1.18 | 0.51 | 1.54 | 0.79 | 0.41 | 3.50 | 0.98 | 0.25 | 0.13 | 0 |
| 3.05 | 0.42 | 0.20 | 0 | 0.23 | 1.45 | 0.66 | 0.28 | 0.95 | 1.60 | 0.13 | 2.05 | 3.02 | 0.65 | 0.99 | 0 |
| 3.15 | 0.44 | 0.10 | 0 | 0.34 | 2.30 | 0.48 | 0.13 | 0.60 | 2.39 | 0.49 | 1.43 | 5.75 | 0.96 | 2.63 | 0 |
| 3.25 | 0.85 | 0.07 | 0 | 0.66 | 2.91 | 0.37 | 0.05 | 0.38 | 2.77 | 0.58 | 1.03 | 6.63 | 1.39 | 5.09 | 0 |
| 3.35 | 1.56 | 0.09 | 0 | 0.87 | 2.51 | 0.31 | 0.03 | 0.29 | 2.83 | 0.77 | 0.87 | 6.82 | 1.70 | 5.64 | 0 |
| 3.45 | 2.22 | 0.17 | 0 | 1.15 | 1.92 | 0.29 | 0.06 | 0.30 | 2.48 | 1.44 | 1.04 | 4.48 | 2.02 | 5.18 | 0 |
| 3.55 | 2.49 | 0.27 | 0 | 1.22 | 1.00 | 0.29 | 0.10 | 0.31 | 1.85 | 0.87 | 1.33 | 2.58 | 2.01 | 3.53 | 0 |
| 3.65 | 2.51 | 0.49 | 0 | 1.21 | 0.45 | 0.44 | 0.12 | 0.35 | 1.54 | 1.74 | 1.60 | 1.28 | 2.03 | 2.73 | 0 |
| 3.75 | 2.46 | 0.85 | 0.03 | 1.17 | 0.26 | 0.53 | 0.26 | 0.39 | 1.04 | 2.62 | 1.78 | 0.46 | 2.04 | 1.92 | 0.09 |
| 3.85 | 2.62 | 1.22 | 0.07 | 1.00 | 0.24 | 0.75 | 0.42 | 0.42 | 0.69 | 2.56 | 2.08 | 0.31 | 1.93 | 1.59 | 0.66 |
| 3.95 | 2.80 | 1.47 | 0.24 | 1.09 | 0.28 | 0.92 | 0.62 | 0.43 | 0.41 | 2.90 | 1.99 | 0.16 | 1.88 | 1.24 | 2.05 |
| 4.05 | 2.85 | 1.65 | 0.43 | 1.20 | 0.33 | 1.11 | 0.69 | 0.50 | 0.31 | 4.10 | 1.90 | 0.06 | 1.88 | 1.06 | 3.98 |
| 4.15 | 2.70 | 1.61 | 0.83 | 1.26 | 0.30 | 1.22 | 0.86 | 0.59 | 0.20 | 4.40 | 1.65 | 0.02 | 1.88 | 0.80 | 5.37 |
| 4.25 | 2.30 | 1.49 | 0.86 | 1.22 | 0.37 | 1.23 | 0.88 | 0.71 | 0.19 | 4.14 | 1.55 | 0.02 | 1.75 | 0.53 | 5.75 |
| 4.35 | 1.71 | 1.36 | 0.82 | 1.20 | 0.24 | 1.23 | 1.12 | 0.83 | 0.17 | 3.49 | 1.11 | 0.02 | 1.35 | 0.29 | 4.76 |
| 4.45 | 1.07 | 1.31 | 0.49 | 1.12 | 0.13 | 1.18 | 1.47 | 1.01 | 0.15 | 3.21 | 0.96 | 0.02 | 1.12 | 0.18 | 3.63 |
| 4.55 | 0.78 | 1.36 | 0.16 | 0.94 | 0.07 | 1.13 | 2.02 | 1.11 | 0.14 | 3.18 | 0.71 | 0 | 0.73 | 0.10 | 2.01 |
| 4.65 | 0.71 | 1.51 | 0.07 | 0.76 | 0.05 | 1.12 | 2.53 | 1.24 | 0.16 | 1.19 | 0.57 | 0 | 0.46 | 0.05 | 0.76 |
| 4.75 | 0.89 | 1.80 | 0.07 | 0.62 | 0.02 | 1.12 | 2.75 | 1.42 | 0.25 | 1.20 | 0.66 | 0 | 0.34 | 0.03 | 0.46 |
| 4.85 | 0.83 | 1.84 | 0.15 | 0.57 | 0.04 | 1.05 | 2.91 | 1.47 | 0.43 | 1.30 | 0.78 | 0 | 0.25 | 0.02 | 0.12 |
| 4.95 | 0.84 | 1.78 | 0.29 | 0.59 | 0.08 | 0.91 | 2.57 | 1.50 | 0.74 | 0.30 | 0.98 | 0 | 0.26 | 0.03 | 0.04 |
| 5.05 | 0.65 | 1.49 | 0.40 | 0.66 | 0.15 | 0.80 | 2.20 | 1.38 | 1.14 | 0.24 | 1.36 | 0.02 | 0.38 | 0.07 | 0.02 |
| 5.15 | 0.40 | 1.02 | 0.48 | 0.73 | 0.26 | 0.68 | 1.52 | 1.12 | 1.74 | 0.23 | 1.44 | 0.03 | 0.45 | 0.13 | 0 |
| 5.25 | 0.36 | 0.74 | 0.48 | 0.76 | 0.32 | 0.61 | 1.03 | 0.85 | 2.17 | 0.22 | 1.34 | 0.11 | 0.60 | 0.23 | 0 |
| 5.35 | 0.43 | 0.58 | 0.35 | 0.73 | 0.42 | 0.59 | 0.59 | 0.66 | 2.41 | 0.21 | 1.06 | 0.35 | 0.77 | 0.36 | 0.01 |
| 5.45 | 0.59 | 0.55 | 0.37 | 0.67 | 0.47 | 0.65 | 0.38 | 0.52 | 2.42 | 0.20 | 0.65 | 0.65 | 0.69 | 0.61 | 0.02 |
| 5.55 | 0.66 | 0.62 | 0.37 | 0.69 | 0.48 | 0.68 | 0.22 | 0.53 | 2.24 | 0.55 | 0.44 | 1.07 | 0.65 | 1.03 | 0.15 |
| 5.65 | 0.85 | 0.72 | 0.41 | 0.83 | 0.48 | 0.80 | 0.16 | 0.62 | 1.83 | 0.92 | 0.45 | 1.05 | 0.64 | 1.51 | 0.32 |
| 5.75 | 1.07 | 0.88 | 0.64 | 1.06 | 0.51 | 0.92 | 0.17 | 0.78 | 1.39 | 1.55 | 0.37 | 0.85 | 0.72 | 1.90 | 1.16 |
| 5.85 | 1.34 | 0.98 | 0.96 | 1.24 | 0.61 | 1.08 | 0.27 | 0.97 | 0.95 | 2.96 | 0.46 | 0.58 | 0.95 | 1.97 | 2.46 |
| 5.95 | 1.59 | 0.96 | 1.36 | 1.29 | 0.59 | 1.22 | 0.46 | 1.13 | 0.66 | 3.45 | 0.61 | 0.48 | 1.36 | 1.67 | 4.55 |

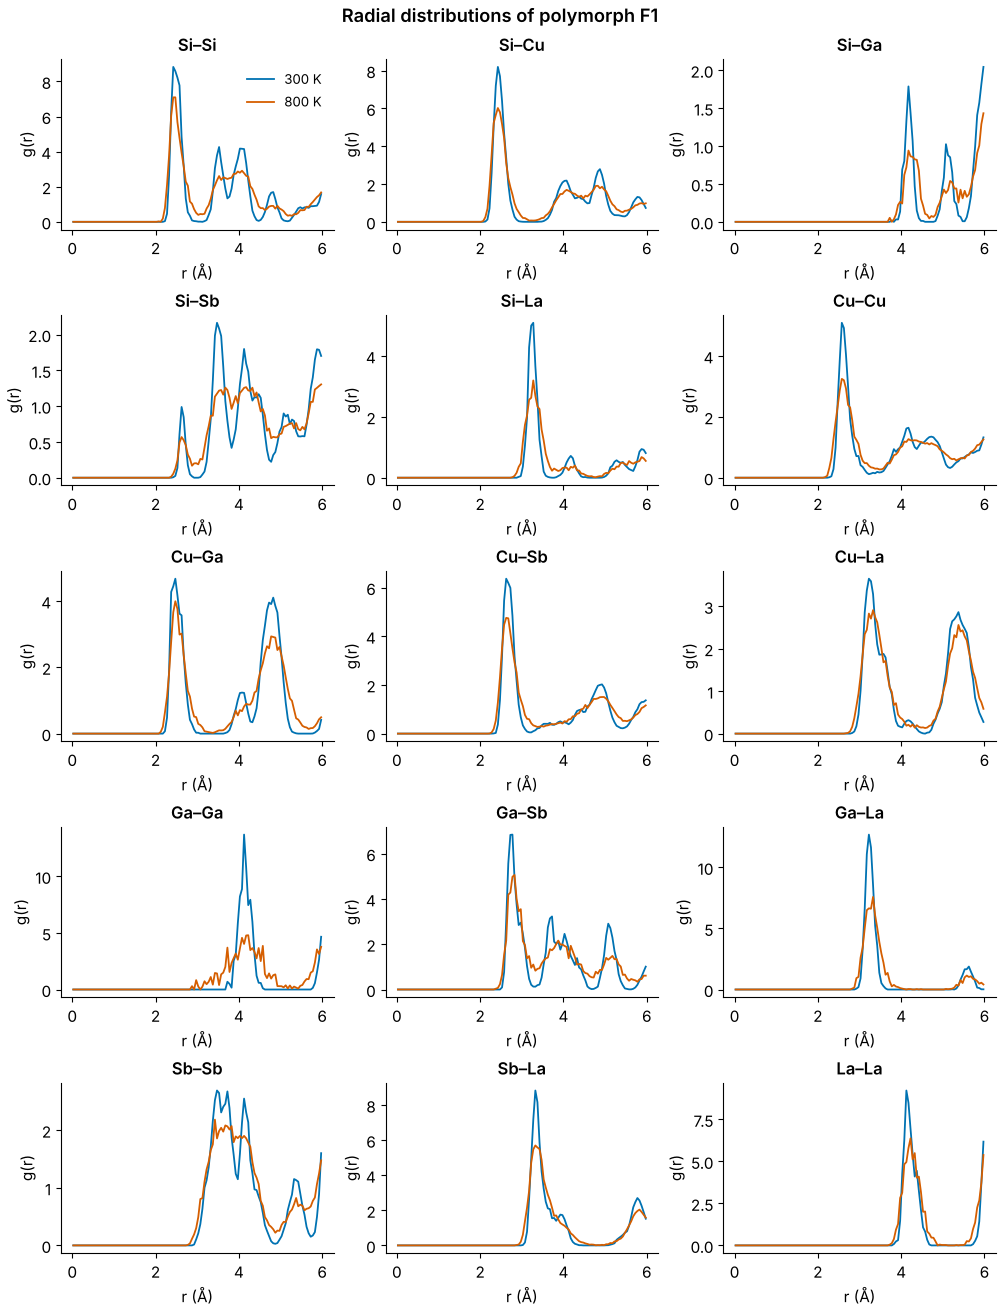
The radial distribution of each pair of elements in polymorph F1, at 300 and 800 K.

The number of neighbours is the integral of 4πr²ρ g(r) out to the minimum after the first peak, on the finer steps. A peak under 0.8 doesn't count, and a pair is left out unless g(r), smoothed, then falls to under 1 and under 0.6 of the peak within the range gathered.

| T (K) | Pair | Peak (Å) | Height | Minimum (Å) | Of the second round the first | Of the first round the second |
| --- | --- | --- | --- | --- | --- | --- |
| 300 | Si–Si | 2.43 | 8.8 | 3.10 | 2.40 | 2.40 |
| 425 | Si–Si | 2.43 | 8.5 | 3.05 | 2.40 | 2.40 |
| 550 | Si–Si | 2.43 | 8.4 | 3.10 | 2.40 | 2.40 |
| 675 | Si–Si | 2.43 | 7.5 | 3.10 | 2.40 | 2.40 |
| 800 | Si–Si | 2.48 | 7.1 | 3.10 | 2.38 | 2.38 |
| 300 | Si–Cu | 2.43 | 8.2 | 3.20 | 4.40 | 2.20 |
| 425 | Si–Cu | 2.43 | 7.5 | 3.25 | 4.40 | 2.20 |
| 550 | Si–Cu | 2.43 | 7.1 | 3.25 | 4.40 | 2.20 |
| 675 | Si–Cu | 2.43 | 6.4 | 3.30 | 4.40 | 2.20 |
| 800 | Si–Cu | 2.43 | 6.0 | 3.30 | 4.40 | 2.20 |
| 300 | Si–Ga | 4.17 | 1.8 | 4.70 | 0.20 | 1.00 |
| 425 | Si–Ga | 4.23 | 1.4 | 4.70 | 0.20 | 1.00 |
| 550 | Si–Ga | 4.23 | 1.2 | 4.70 | 0.20 | 1.00 |
| 675 | Si–Ga | 4.33 | 1.0 | 4.70 | 0.20 | 1.00 |
| 800 | Si–Ga | 4.17 | 0.9 | 4.75 | 0.20 | 1.01 |
| 300 | Si–Sb | 3.48 | 2.2 | 3.85 | 1.87 | 1.56 |
| 425 | Si–Sb | 3.53 | 1.8 | 3.85 | 1.86 | 1.55 |
| 550 | Si–Sb | 3.53 | 1.7 | 3.90 | 1.95 | 1.62 |
| 800 | Si–Sb | 3.68 | 1.3 | 4.90 | 5.02 | 4.18 |
| 300 | Si–La | 3.28 | 5.1 | 3.75 | 0.80 | 2.00 |
| 425 | Si–La | 3.28 | 4.4 | 3.80 | 0.80 | 2.00 |
| 550 | Si–La | 3.28 | 3.8 | 3.80 | 0.80 | 2.01 |
| 675 | Si–La | 3.23 | 3.4 | 4.80 | 1.00 | 2.50 |
| 800 | Si–La | 3.28 | 3.2 | 4.80 | 1.00 | 2.51 |
| 300 | Cu–Cu | 2.58 | 5.1 | 3.30 | 3.24 | 3.24 |
| 425 | Cu–Cu | 2.58 | 4.3 | 3.40 | 3.29 | 3.29 |
| 550 | Cu–Cu | 2.62 | 3.7 | 3.40 | 3.29 | 3.29 |
| 675 | Cu–Cu | 2.58 | 3.4 | 3.40 | 3.30 | 3.30 |
| 800 | Cu–Cu | 2.58 | 3.2 | 3.50 | 3.42 | 3.42 |
| 300 | Cu–Ga | 2.48 | 4.7 | 3.20 | 0.30 | 3.00 |
| 425 | Cu–Ga | 2.53 | 4.2 | 3.35 | 0.30 | 3.00 |
| 550 | Cu–Ga | 2.53 | 4.1 | 3.30 | 0.30 | 3.00 |
| 675 | Cu–Ga | 2.43 | 4.1 | 3.45 | 0.31 | 3.05 |
| 800 | Cu–Ga | 2.48 | 4.0 | 3.40 | 0.31 | 3.06 |
| 300 | Cu–Sb | 2.62 | 6.4 | 3.25 | 2.61 | 4.34 |
| 425 | Cu–Sb | 2.62 | 5.9 | 3.30 | 2.62 | 4.37 |
| 550 | Cu–Sb | 2.62 | 5.5 | 3.30 | 2.62 | 4.36 |
| 675 | Cu–Sb | 2.62 | 5.2 | 3.35 | 2.63 | 4.38 |
| 800 | Cu–Sb | 2.62 | 4.8 | 3.45 | 2.67 | 4.46 |
| 300 | Cu–La | 3.23 | 3.7 | 4.60 | 1.30 | 6.50 |
| 425 | Cu–La | 3.23 | 3.7 | 4.60 | 1.30 | 6.51 |
| 550 | Cu–La | 3.23 | 3.3 | 4.60 | 1.30 | 6.52 |
| 675 | Cu–La | 3.23 | 3.0 | 4.55 | 1.30 | 6.48 |
| 800 | Cu–La | 3.33 | 2.9 | 4.55 | 1.30 | 6.48 |
| 300 | Ga–Ga | 4.12 | 13.7 | 4.75 | 2.00 | 2.00 |
| 425 | Ga–Ga | 4.23 | 9.8 | 5.05 | 2.00 | 2.00 |
| 550 | Ga–Ga | 4.17 | 7.6 | 5.05 | 2.00 | 2.00 |
| 675 | Ga–Ga | 4.28 | 5.6 | 5.35 | 2.01 | 2.01 |
| 800 | Ga–Ga | 4.23 | 4.8 | 5.40 | 2.02 | 2.02 |
| 300 | Ga–Sb | 2.78 | 6.8 | 3.35 | 3.01 | 0.50 |
| 425 | Ga–Sb | 2.73 | 6.7 | 3.35 | 3.01 | 0.50 |
| 550 | Ga–Sb | 2.73 | 5.8 | 3.35 | 3.01 | 0.50 |
| 675 | Ga–Sb | 2.83 | 5.7 | 3.35 | 3.02 | 0.50 |
| 800 | Ga–Sb | 2.83 | 5.1 | 3.35 | 3.03 | 0.50 |
| 300 | Ga–La | 3.23 | 12.7 | 3.80 | 2.00 | 1.00 |
| 425 | Ga–La | 3.28 | 10.7 | 3.90 | 2.00 | 1.00 |
| 550 | Ga–La | 3.23 | 9.6 | 4.20 | 2.00 | 1.00 |
| 675 | Ga–La | 3.23 | 7.2 | 4.65 | 2.00 | 1.00 |
| 800 | Ga–La | 3.33 | 7.6 | 4.65 | 2.00 | 1.00 |
| 550 | Sb–Sb | 3.68 | 2.4 | 4.90 | 6.66 | 6.66 |
| 675 | Sb–Sb | 3.62 | 2.1 | 4.90 | 6.64 | 6.64 |
| 800 | Sb–Sb | 3.68 | 2.1 | 4.90 | 6.61 | 6.61 |
| 300 | Sb–La | 3.33 | 8.8 | 4.60 | 2.33 | 7.00 |
| 425 | Sb–La | 3.33 | 7.5 | 4.70 | 2.33 | 7.00 |
| 550 | Sb–La | 3.33 | 6.6 | 4.80 | 2.33 | 7.00 |
| 675 | Sb–La | 3.38 | 6.0 | 4.85 | 2.33 | 7.00 |
| 800 | Sb–La | 3.33 | 5.7 | 4.90 | 2.33 | 7.00 |
| 300 | La–La | 4.12 | 9.2 | 4.85 | 3.00 | 3.00 |
| 425 | La–La | 4.12 | 7.4 | 5.00 | 3.00 | 3.00 |
| 550 | La–La | 4.23 | 6.9 | 4.95 | 3.00 | 3.00 |
| 675 | La–La | 4.23 | 7.0 | 5.30 | 3.00 | 3.00 |
| 800 | La–La | 4.23 | 6.4 | 5.25 | 3.00 | 3.00 |

## Vibrational spectra

Each element's spectrum is the power of the Fourier transform of its velocities, in overlapping windows of 4 ps, with the frequencies corrected for the time step. For comparison the 864 harmonic modes of the same box were found at 0 K by finite displacements, up to 12.0 THz, and none is imaginary beyond 0.3i THz. The difference between the two is from expansion and anharmonic motion.

The spectrum of Si in 1/THz, smoothed by a Gaussian of σ = 0.15 THz, up to 13.6 THz and without the empty rows:

| THz | Harmonic | 300 K | 425 K | 550 K | 675 K | 800 K |
| --- | --- | --- | --- | --- | --- | --- |
| 0.12 | 0.002 | 0.000 | 0.000 | 0.000 | 0.000 | 0.000 |
| 0.38 | 0.000 | 0.000 | 0.000 | 0.000 | 0.000 | 0.001 |
| 0.62 | 0.000 | 0.000 | 0.001 | 0.001 | 0.001 | 0.002 |
| 0.88 | 0.001 | 0.003 | 0.003 | 0.004 | 0.005 | 0.006 |
| 1.12 | 0.006 | 0.008 | 0.008 | 0.009 | 0.010 | 0.011 |
| 1.38 | 0.011 | 0.013 | 0.012 | 0.015 | 0.015 | 0.018 |
| 1.62 | 0.014 | 0.016 | 0.017 | 0.020 | 0.021 | 0.024 |
| 1.88 | 0.019 | 0.022 | 0.024 | 0.024 | 0.026 | 0.032 |
| 2.12 | 0.021 | 0.027 | 0.028 | 0.030 | 0.030 | 0.039 |
| 2.38 | 0.024 | 0.027 | 0.030 | 0.035 | 0.036 | 0.043 |
| 2.62 | 0.027 | 0.029 | 0.036 | 0.041 | 0.042 | 0.046 |
| 2.88 | 0.033 | 0.037 | 0.043 | 0.046 | 0.047 | 0.051 |
| 3.12 | 0.042 | 0.042 | 0.047 | 0.050 | 0.049 | 0.056 |
| 3.38 | 0.042 | 0.045 | 0.048 | 0.052 | 0.052 | 0.063 |
| 3.62 | 0.039 | 0.046 | 0.047 | 0.055 | 0.064 | 0.080 |
| 3.88 | 0.036 | 0.051 | 0.053 | 0.071 | 0.086 | 0.099 |
| 4.12 | 0.041 | 0.069 | 0.072 | 0.096 | 0.102 | 0.112 |
| 4.38 | 0.066 | 0.096 | 0.099 | 0.115 | 0.104 | 0.108 |
| 4.62 | 0.093 | 0.113 | 0.115 | 0.114 | 0.102 | 0.092 |
| 4.88 | 0.138 | 0.107 | 0.108 | 0.095 | 0.092 | 0.080 |
| 5.12 | 0.121 | 0.083 | 0.084 | 0.072 | 0.077 | 0.078 |
| 5.38 | 0.084 | 0.065 | 0.065 | 0.062 | 0.073 | 0.082 |
| 5.62 | 0.049 | 0.059 | 0.061 | 0.066 | 0.078 | 0.090 |
| 5.88 | 0.048 | 0.063 | 0.067 | 0.080 | 0.091 | 0.099 |
| 6.12 | 0.040 | 0.083 | 0.090 | 0.099 | 0.104 | 0.105 |
| 6.38 | 0.055 | 0.114 | 0.118 | 0.107 | 0.106 | 0.106 |
| 6.62 | 0.131 | 0.119 | 0.117 | 0.099 | 0.100 | 0.103 |
| 6.88 | 0.186 | 0.094 | 0.097 | 0.091 | 0.095 | 0.102 |
| 7.12 | 0.057 | 0.088 | 0.090 | 0.094 | 0.100 | 0.102 |
| 7.38 | 0.043 | 0.105 | 0.093 | 0.106 | 0.107 | 0.104 |
| 7.62 | 0.112 | 0.115 | 0.092 | 0.111 | 0.105 | 0.110 |
| 7.88 | 0.127 | 0.106 | 0.090 | 0.112 | 0.105 | 0.121 |
| 8.12 | 0.112 | 0.090 | 0.103 | 0.127 | 0.121 | 0.134 |
| 8.38 | 0.026 | 0.113 | 0.148 | 0.159 | 0.143 | 0.144 |
| 8.62 | 0.144 | 0.165 | 0.191 | 0.173 | 0.151 | 0.143 |
| 8.88 | 0.221 | 0.179 | 0.181 | 0.160 | 0.151 | 0.132 |
| 9.12 | 0.188 | 0.157 | 0.153 | 0.152 | 0.154 | 0.126 |
| 9.38 | 0.148 | 0.161 | 0.159 | 0.149 | 0.148 | 0.127 |
| 9.62 | 0.070 | 0.181 | 0.151 | 0.140 | 0.141 | 0.118 |
| 9.88 | 0.237 | 0.167 | 0.135 | 0.129 | 0.122 | 0.100 |
| 10.12 | 0.260 | 0.150 | 0.124 | 0.101 | 0.089 | 0.084 |
| 10.38 | 0.225 | 0.103 | 0.083 | 0.070 | 0.070 | 0.076 |
| 10.62 | 0.121 | 0.050 | 0.055 | 0.065 | 0.075 | 0.078 |
| 10.88 | 0.008 | 0.047 | 0.073 | 0.086 | 0.093 | 0.088 |
| 11.12 | 0.005 | 0.093 | 0.120 | 0.115 | 0.109 | 0.095 |
| 11.38 | 0.069 | 0.157 | 0.149 | 0.114 | 0.102 | 0.081 |
| 11.62 | 0.207 | 0.153 | 0.119 | 0.081 | 0.074 | 0.059 |
| 11.88 | 0.200 | 0.080 | 0.063 | 0.047 | 0.045 | 0.042 |
| 12.12 | 0.043 | 0.028 | 0.029 | 0.027 | 0.029 | 0.029 |
| 12.38 | 0.001 | 0.013 | 0.017 | 0.019 | 0.021 | 0.022 |
| 12.62 | 0.000 | 0.009 | 0.012 | 0.015 | 0.017 | 0.019 |
| 12.88 | 0.000 | 0.008 | 0.010 | 0.012 | 0.014 | 0.016 |
| 13.12 | 0.000 | 0.006 | 0.009 | 0.010 | 0.012 | 0.013 |
| 13.38 | 0.000 | 0.005 | 0.007 | 0.008 | 0.010 | 0.011 |
| 13.62 | 0.000 | 0.004 | 0.006 | 0.007 | 0.008 | 0.010 |

The spectrum of Cu in 1/THz, smoothed by a Gaussian of σ = 0.15 THz, up to 13.6 THz and without the empty rows:

| THz | Harmonic | 300 K | 425 K | 550 K | 675 K | 800 K |
| --- | --- | --- | --- | --- | --- | --- |
| 0.12 | 0.006 | 0.000 | 0.000 | 0.000 | 0.001 | 0.001 |
| 0.38 | 0.000 | 0.000 | 0.001 | 0.001 | 0.002 | 0.003 |
| 0.62 | 0.000 | 0.002 | 0.003 | 0.004 | 0.006 | 0.010 |
| 0.88 | 0.002 | 0.011 | 0.013 | 0.015 | 0.020 | 0.028 |
| 1.12 | 0.021 | 0.032 | 0.034 | 0.039 | 0.044 | 0.060 |
| 1.38 | 0.047 | 0.057 | 0.057 | 0.071 | 0.076 | 0.093 |
| 1.62 | 0.067 | 0.084 | 0.090 | 0.104 | 0.108 | 0.118 |
| 1.88 | 0.102 | 0.121 | 0.125 | 0.128 | 0.130 | 0.142 |
| 2.12 | 0.120 | 0.142 | 0.140 | 0.144 | 0.149 | 0.166 |
| 2.38 | 0.123 | 0.137 | 0.154 | 0.163 | 0.172 | 0.188 |
| 2.62 | 0.135 | 0.148 | 0.177 | 0.188 | 0.196 | 0.208 |
| 2.88 | 0.157 | 0.189 | 0.208 | 0.220 | 0.218 | 0.225 |
| 3.12 | 0.213 | 0.229 | 0.239 | 0.245 | 0.234 | 0.235 |
| 3.38 | 0.243 | 0.254 | 0.252 | 0.249 | 0.242 | 0.237 |
| 3.62 | 0.252 | 0.260 | 0.247 | 0.240 | 0.238 | 0.236 |
| 3.88 | 0.264 | 0.247 | 0.241 | 0.240 | 0.236 | 0.231 |
| 4.12 | 0.254 | 0.248 | 0.241 | 0.241 | 0.230 | 0.220 |
| 4.38 | 0.279 | 0.237 | 0.232 | 0.230 | 0.214 | 0.200 |
| 4.62 | 0.220 | 0.214 | 0.217 | 0.208 | 0.197 | 0.176 |
| 4.88 | 0.229 | 0.200 | 0.195 | 0.178 | 0.176 | 0.158 |
| 5.12 | 0.199 | 0.172 | 0.172 | 0.153 | 0.159 | 0.148 |
| 5.38 | 0.160 | 0.156 | 0.158 | 0.141 | 0.150 | 0.140 |
| 5.62 | 0.171 | 0.148 | 0.142 | 0.134 | 0.137 | 0.123 |
| 5.88 | 0.145 | 0.134 | 0.121 | 0.120 | 0.115 | 0.101 |
| 6.12 | 0.133 | 0.118 | 0.096 | 0.094 | 0.090 | 0.082 |
| 6.38 | 0.108 | 0.091 | 0.076 | 0.072 | 0.070 | 0.067 |
| 6.62 | 0.068 | 0.064 | 0.060 | 0.056 | 0.054 | 0.053 |
| 6.88 | 0.063 | 0.044 | 0.044 | 0.040 | 0.041 | 0.043 |
| 7.12 | 0.038 | 0.030 | 0.031 | 0.031 | 0.033 | 0.035 |
| 7.38 | 0.011 | 0.024 | 0.024 | 0.027 | 0.028 | 0.029 |
| 7.62 | 0.018 | 0.023 | 0.020 | 0.024 | 0.025 | 0.026 |
| 7.88 | 0.016 | 0.019 | 0.018 | 0.021 | 0.022 | 0.024 |
| 8.12 | 0.016 | 0.015 | 0.016 | 0.020 | 0.020 | 0.022 |
| 8.38 | 0.004 | 0.014 | 0.017 | 0.019 | 0.019 | 0.020 |
| 8.62 | 0.012 | 0.016 | 0.017 | 0.017 | 0.017 | 0.018 |
| 8.88 | 0.015 | 0.014 | 0.015 | 0.015 | 0.016 | 0.016 |
| 9.12 | 0.009 | 0.011 | 0.012 | 0.014 | 0.015 | 0.015 |
| 9.38 | 0.006 | 0.012 | 0.013 | 0.014 | 0.015 | 0.014 |
| 9.62 | 0.005 | 0.014 | 0.013 | 0.013 | 0.015 | 0.013 |
| 9.88 | 0.016 | 0.013 | 0.012 | 0.013 | 0.013 | 0.011 |
| 10.12 | 0.016 | 0.014 | 0.012 | 0.010 | 0.009 | 0.009 |
| 10.38 | 0.016 | 0.010 | 0.008 | 0.007 | 0.006 | 0.007 |
| 10.62 | 0.012 | 0.004 | 0.004 | 0.004 | 0.005 | 0.005 |
| 10.88 | 0.001 | 0.002 | 0.003 | 0.004 | 0.004 | 0.004 |
| 11.12 | 0.000 | 0.002 | 0.003 | 0.003 | 0.004 | 0.004 |
| 11.38 | 0.000 | 0.003 | 0.003 | 0.003 | 0.003 | 0.003 |
| 11.62 | 0.002 | 0.002 | 0.002 | 0.002 | 0.003 | 0.003 |
| 11.88 | 0.002 | 0.002 | 0.002 | 0.002 | 0.002 | 0.002 |
| 12.12 | 0.000 | 0.001 | 0.001 | 0.002 | 0.002 | 0.002 |
| 12.38 | 0.000 | 0.001 | 0.001 | 0.001 | 0.002 | 0.002 |
| 12.62 | 0.000 | 0.001 | 0.001 | 0.001 | 0.001 | 0.001 |
| 12.88 | 0.000 | 0.001 | 0.001 | 0.001 | 0.001 | 0.001 |
| 13.12 | 0.000 | 0.000 | 0.001 | 0.001 | 0.001 | 0.001 |
| 13.38 | 0.000 | 0.000 | 0.001 | 0.001 | 0.001 | 0.001 |
| 13.62 | 0.000 | 0.000 | 0.000 | 0.001 | 0.001 | 0.001 |

The spectrum of Ga in 1/THz, smoothed by a Gaussian of σ = 0.15 THz, up to 13.6 THz and without the empty rows:

| THz | Harmonic | 300 K | 425 K | 550 K | 675 K | 800 K |
| --- | --- | --- | --- | --- | --- | --- |
| 0.12 | 0.006 | 0.000 | 0.000 | 0.000 | 0.001 | 0.002 |
| 0.38 | 0.000 | 0.001 | 0.001 | 0.002 | 0.004 | 0.007 |
| 0.62 | 0.000 | 0.002 | 0.005 | 0.007 | 0.016 | 0.030 |
| 0.88 | 0.002 | 0.018 | 0.029 | 0.036 | 0.060 | 0.088 |
| 1.12 | 0.053 | 0.075 | 0.090 | 0.100 | 0.119 | 0.151 |
| 1.38 | 0.170 | 0.127 | 0.126 | 0.140 | 0.148 | 0.153 |
| 1.62 | 0.142 | 0.133 | 0.127 | 0.137 | 0.145 | 0.126 |
| 1.88 | 0.119 | 0.142 | 0.131 | 0.136 | 0.136 | 0.128 |
| 2.12 | 0.131 | 0.148 | 0.132 | 0.141 | 0.141 | 0.147 |
| 2.38 | 0.120 | 0.139 | 0.144 | 0.144 | 0.154 | 0.158 |
| 2.62 | 0.144 | 0.140 | 0.143 | 0.144 | 0.158 | 0.158 |
| 2.88 | 0.137 | 0.141 | 0.130 | 0.152 | 0.154 | 0.165 |
| 3.12 | 0.117 | 0.145 | 0.145 | 0.165 | 0.157 | 0.168 |
| 3.38 | 0.137 | 0.163 | 0.155 | 0.163 | 0.165 | 0.169 |
| 3.62 | 0.148 | 0.168 | 0.159 | 0.168 | 0.179 | 0.202 |
| 3.88 | 0.141 | 0.181 | 0.201 | 0.207 | 0.218 | 0.231 |
| 4.12 | 0.187 | 0.236 | 0.269 | 0.247 | 0.249 | 0.225 |
| 4.38 | 0.268 | 0.284 | 0.312 | 0.248 | 0.234 | 0.199 |
| 4.62 | 0.258 | 0.305 | 0.282 | 0.202 | 0.186 | 0.153 |
| 4.88 | 0.377 | 0.243 | 0.185 | 0.136 | 0.137 | 0.114 |
| 5.12 | 0.231 | 0.134 | 0.103 | 0.093 | 0.114 | 0.101 |
| 5.38 | 0.076 | 0.079 | 0.072 | 0.074 | 0.109 | 0.108 |
| 5.62 | 0.059 | 0.057 | 0.063 | 0.075 | 0.112 | 0.127 |
| 5.88 | 0.021 | 0.061 | 0.073 | 0.096 | 0.121 | 0.150 |
| 6.12 | 0.025 | 0.090 | 0.108 | 0.141 | 0.147 | 0.170 |
| 6.38 | 0.088 | 0.119 | 0.173 | 0.218 | 0.176 | 0.166 |
| 6.62 | 0.066 | 0.197 | 0.236 | 0.247 | 0.154 | 0.121 |
| 6.88 | 0.287 | 0.227 | 0.187 | 0.163 | 0.095 | 0.071 |
| 7.12 | 0.434 | 0.125 | 0.082 | 0.071 | 0.054 | 0.046 |
| 7.38 | 0.046 | 0.040 | 0.034 | 0.033 | 0.034 | 0.035 |
| 7.62 | 0.002 | 0.018 | 0.020 | 0.020 | 0.023 | 0.024 |
| 7.88 | 0.001 | 0.011 | 0.014 | 0.016 | 0.017 | 0.016 |
| 8.12 | 0.000 | 0.007 | 0.011 | 0.012 | 0.012 | 0.013 |
| 8.38 | 0.000 | 0.005 | 0.008 | 0.009 | 0.009 | 0.010 |
| 8.62 | 0.000 | 0.004 | 0.007 | 0.007 | 0.007 | 0.008 |
| 8.88 | 0.000 | 0.003 | 0.005 | 0.006 | 0.007 | 0.007 |
| 9.12 | 0.000 | 0.003 | 0.004 | 0.005 | 0.006 | 0.007 |
| 9.38 | 0.000 | 0.003 | 0.004 | 0.004 | 0.006 | 0.006 |
| 9.62 | 0.000 | 0.003 | 0.003 | 0.004 | 0.005 | 0.005 |
| 9.88 | 0.000 | 0.002 | 0.003 | 0.003 | 0.004 | 0.004 |
| 10.12 | 0.000 | 0.002 | 0.003 | 0.003 | 0.004 | 0.004 |
| 10.38 | 0.001 | 0.002 | 0.002 | 0.003 | 0.003 | 0.003 |
| 10.62 | 0.001 | 0.001 | 0.002 | 0.002 | 0.003 | 0.003 |
| 10.88 | 0.000 | 0.001 | 0.002 | 0.002 | 0.002 | 0.002 |
| 11.12 | 0.000 | 0.001 | 0.002 | 0.002 | 0.002 | 0.002 |
| 11.38 | 0.000 | 0.001 | 0.001 | 0.002 | 0.002 | 0.002 |
| 11.62 | 0.000 | 0.001 | 0.001 | 0.001 | 0.001 | 0.001 |
| 11.88 | 0.000 | 0.001 | 0.001 | 0.001 | 0.001 | 0.001 |
| 12.12 | 0.000 | 0.000 | 0.001 | 0.001 | 0.001 | 0.001 |
| 12.38 | 0.000 | 0.000 | 0.001 | 0.001 | 0.001 | 0.001 |
| 12.62 | 0.000 | 0.000 | 0.000 | 0.001 | 0.001 | 0.001 |
| 12.88 | 0.000 | 0.000 | 0.001 | 0.001 | 0.001 | 0.001 |
| 13.12 | 0.000 | 0.000 | 0.001 | 0.001 | 0.001 | 0.001 |

The spectrum of Sb in 1/THz, smoothed by a Gaussian of σ = 0.15 THz, up to 13.6 THz and without the empty rows:

| THz | Harmonic | 300 K | 425 K | 550 K | 675 K | 800 K |
| --- | --- | --- | --- | --- | --- | --- |
| 0.12 | 0.011 | 0.000 | 0.000 | 0.001 | 0.001 | 0.002 |
| 0.38 | 0.001 | 0.001 | 0.002 | 0.003 | 0.004 | 0.006 |
| 0.62 | 0.000 | 0.004 | 0.007 | 0.010 | 0.014 | 0.024 |
| 0.88 | 0.005 | 0.027 | 0.035 | 0.040 | 0.051 | 0.076 |
| 1.12 | 0.059 | 0.090 | 0.099 | 0.112 | 0.121 | 0.163 |
| 1.38 | 0.152 | 0.163 | 0.168 | 0.202 | 0.209 | 0.244 |
| 1.62 | 0.194 | 0.241 | 0.258 | 0.288 | 0.295 | 0.296 |
| 1.88 | 0.291 | 0.358 | 0.348 | 0.353 | 0.356 | 0.326 |
| 2.12 | 0.365 | 0.416 | 0.374 | 0.368 | 0.377 | 0.342 |
| 2.38 | 0.401 | 0.346 | 0.350 | 0.339 | 0.350 | 0.322 |
| 2.62 | 0.317 | 0.272 | 0.303 | 0.290 | 0.289 | 0.262 |
| 2.88 | 0.276 | 0.243 | 0.248 | 0.233 | 0.221 | 0.213 |
| 3.12 | 0.218 | 0.206 | 0.201 | 0.194 | 0.177 | 0.186 |
| 3.38 | 0.170 | 0.172 | 0.165 | 0.170 | 0.160 | 0.165 |
| 3.62 | 0.143 | 0.153 | 0.140 | 0.148 | 0.145 | 0.153 |
| 3.88 | 0.129 | 0.136 | 0.133 | 0.140 | 0.138 | 0.147 |
| 4.12 | 0.128 | 0.139 | 0.140 | 0.143 | 0.139 | 0.142 |
| 4.38 | 0.149 | 0.142 | 0.149 | 0.141 | 0.135 | 0.134 |
| 4.62 | 0.129 | 0.143 | 0.151 | 0.132 | 0.125 | 0.121 |
| 4.88 | 0.161 | 0.140 | 0.134 | 0.115 | 0.113 | 0.110 |
| 5.12 | 0.146 | 0.114 | 0.110 | 0.101 | 0.105 | 0.106 |
| 5.38 | 0.100 | 0.092 | 0.098 | 0.096 | 0.104 | 0.103 |
| 5.62 | 0.100 | 0.089 | 0.097 | 0.095 | 0.099 | 0.089 |
| 5.88 | 0.088 | 0.092 | 0.089 | 0.084 | 0.075 | 0.065 |
| 6.12 | 0.120 | 0.081 | 0.064 | 0.058 | 0.047 | 0.043 |
| 6.38 | 0.082 | 0.048 | 0.037 | 0.034 | 0.030 | 0.030 |
| 6.62 | 0.026 | 0.023 | 0.022 | 0.022 | 0.020 | 0.022 |
| 6.88 | 0.009 | 0.013 | 0.014 | 0.015 | 0.015 | 0.017 |
| 7.12 | 0.009 | 0.008 | 0.009 | 0.010 | 0.012 | 0.013 |
| 7.38 | 0.001 | 0.005 | 0.007 | 0.008 | 0.009 | 0.010 |
| 7.62 | 0.000 | 0.004 | 0.005 | 0.006 | 0.008 | 0.008 |
| 7.88 | 0.000 | 0.003 | 0.004 | 0.005 | 0.007 | 0.007 |
| 8.12 | 0.000 | 0.003 | 0.004 | 0.005 | 0.006 | 0.006 |
| 8.38 | 0.000 | 0.003 | 0.003 | 0.004 | 0.005 | 0.005 |
| 8.62 | 0.000 | 0.002 | 0.003 | 0.004 | 0.004 | 0.005 |
| 8.88 | 0.000 | 0.002 | 0.003 | 0.003 | 0.004 | 0.004 |
| 9.12 | 0.000 | 0.002 | 0.003 | 0.003 | 0.004 | 0.004 |
| 9.38 | 0.000 | 0.003 | 0.003 | 0.003 | 0.004 | 0.003 |
| 9.62 | 0.000 | 0.003 | 0.003 | 0.003 | 0.003 | 0.003 |
| 9.88 | 0.004 | 0.002 | 0.002 | 0.002 | 0.002 | 0.002 |
| 10.12 | 0.002 | 0.002 | 0.002 | 0.002 | 0.002 | 0.002 |
| 10.38 | 0.001 | 0.001 | 0.001 | 0.001 | 0.001 | 0.002 |
| 10.62 | 0.001 | 0.001 | 0.001 | 0.001 | 0.001 | 0.001 |
| 10.88 | 0.000 | 0.001 | 0.001 | 0.001 | 0.001 | 0.001 |
| 11.12 | 0.000 | 0.000 | 0.001 | 0.001 | 0.001 | 0.001 |
| 11.38 | 0.000 | 0.000 | 0.001 | 0.001 | 0.001 | 0.001 |
| 11.62 | 0.000 | 0.000 | 0.000 | 0.000 | 0.001 | 0.001 |
| 11.88 | 0.000 | 0.000 | 0.000 | 0.000 | 0.000 | 0.001 |

The spectrum of La in 1/THz, smoothed by a Gaussian of σ = 0.15 THz, up to 13.6 THz and without the empty rows:

| THz | Harmonic | 300 K | 425 K | 550 K | 675 K | 800 K |
| --- | --- | --- | --- | --- | --- | --- |
| 0.12 | 0.012 | 0.000 | 0.000 | 0.000 | 0.000 | 0.001 |
| 0.38 | 0.001 | 0.000 | 0.001 | 0.001 | 0.002 | 0.003 |
| 0.62 | 0.000 | 0.003 | 0.004 | 0.006 | 0.008 | 0.013 |
| 0.88 | 0.004 | 0.020 | 0.023 | 0.026 | 0.035 | 0.045 |
| 1.12 | 0.053 | 0.074 | 0.074 | 0.076 | 0.079 | 0.094 |
| 1.38 | 0.147 | 0.123 | 0.115 | 0.124 | 0.116 | 0.132 |
| 1.62 | 0.126 | 0.141 | 0.138 | 0.155 | 0.154 | 0.157 |
| 1.88 | 0.145 | 0.202 | 0.187 | 0.195 | 0.205 | 0.185 |
| 2.12 | 0.221 | 0.253 | 0.229 | 0.240 | 0.248 | 0.236 |
| 2.38 | 0.247 | 0.243 | 0.254 | 0.286 | 0.293 | 0.286 |
| 2.62 | 0.266 | 0.274 | 0.307 | 0.334 | 0.359 | 0.349 |
| 2.88 | 0.358 | 0.364 | 0.406 | 0.406 | 0.421 | 0.457 |
| 3.12 | 0.439 | 0.474 | 0.527 | 0.505 | 0.476 | 0.509 |
| 3.38 | 0.555 | 0.527 | 0.527 | 0.491 | 0.468 | 0.427 |
| 3.62 | 0.469 | 0.424 | 0.387 | 0.341 | 0.348 | 0.316 |
| 3.88 | 0.304 | 0.261 | 0.253 | 0.230 | 0.227 | 0.234 |
| 4.12 | 0.196 | 0.184 | 0.171 | 0.181 | 0.162 | 0.161 |
| 4.38 | 0.163 | 0.147 | 0.121 | 0.126 | 0.115 | 0.107 |
| 4.62 | 0.104 | 0.099 | 0.085 | 0.078 | 0.078 | 0.072 |
| 4.88 | 0.068 | 0.060 | 0.057 | 0.048 | 0.050 | 0.050 |
| 5.12 | 0.040 | 0.033 | 0.033 | 0.033 | 0.035 | 0.038 |
| 5.38 | 0.016 | 0.021 | 0.022 | 0.026 | 0.028 | 0.030 |
| 5.62 | 0.014 | 0.017 | 0.018 | 0.022 | 0.022 | 0.023 |
| 5.88 | 0.011 | 0.014 | 0.014 | 0.016 | 0.016 | 0.017 |
| 6.12 | 0.011 | 0.010 | 0.009 | 0.011 | 0.011 | 0.012 |
| 6.38 | 0.005 | 0.006 | 0.006 | 0.007 | 0.007 | 0.008 |
| 6.62 | 0.001 | 0.004 | 0.004 | 0.005 | 0.005 | 0.005 |
| 6.88 | 0.001 | 0.003 | 0.003 | 0.004 | 0.004 | 0.004 |
| 7.12 | 0.002 | 0.002 | 0.002 | 0.002 | 0.003 | 0.003 |
| 7.38 | 0.000 | 0.001 | 0.001 | 0.002 | 0.002 | 0.003 |
| 7.62 | 0.000 | 0.001 | 0.001 | 0.001 | 0.002 | 0.002 |
| 7.88 | 0.000 | 0.001 | 0.001 | 0.001 | 0.002 | 0.002 |
| 8.12 | 0.000 | 0.001 | 0.001 | 0.001 | 0.002 | 0.002 |
| 8.38 | 0.000 | 0.001 | 0.002 | 0.002 | 0.002 | 0.002 |
| 8.62 | 0.001 | 0.002 | 0.002 | 0.002 | 0.002 | 0.002 |
| 8.88 | 0.002 | 0.001 | 0.001 | 0.001 | 0.001 | 0.001 |
| 9.12 | 0.001 | 0.001 | 0.001 | 0.001 | 0.001 | 0.001 |
| 9.38 | 0.000 | 0.001 | 0.001 | 0.001 | 0.001 | 0.001 |
| 9.62 | 0.000 | 0.001 | 0.001 | 0.001 | 0.001 | 0.001 |
| 9.88 | 0.001 | 0.001 | 0.001 | 0.001 | 0.001 | 0.001 |
| 10.12 | 0.001 | 0.001 | 0.001 | 0.001 | 0.001 | 0.001 |
| 10.38 | 0.001 | 0.001 | 0.001 | 0.000 | 0.000 | 0.000 |
| 10.62 | 0.001 | 0.000 | 0.000 | 0.000 | 0.000 | 0.000 |

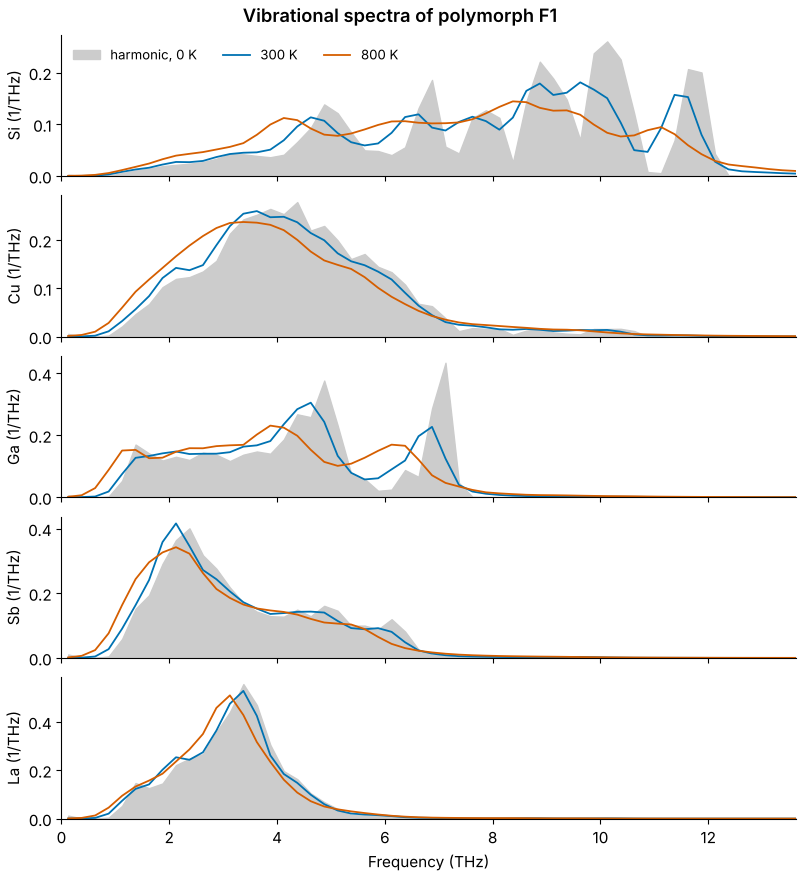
Each element's vibrational spectrum in polymorph F1, from its velocities at 300 and 800 K, over the harmonic spectrum of the same box at 0 K (grey). Each curve has an area of 1.

Each element's mean frequency is the first moment of its spectrum before smoothing, from 0.2 THz to a quarter above the highest harmonic mode. Broad tails count in it, so it can rise while the peaks fall. The table has it in THz, with the error from the scatter between parts of the run, and its change from the harmonic one.

| Element | Harmonic | 300 K | 425 K | 550 K | 675 K | 800 K |
| --- | --- | --- | --- | --- | --- | --- |
| Si | 8.10 | 7.89 ± 0.03 (−2.6%) | 7.81 ± 0.06 (−3.6%) | 7.63 ± 0.03 (−5.8%) | 7.57 ± 0.02 (−6.5%) | 7.37 ± 0.05 (−9.0%) |
| Cu | 4.38 | 4.29 ± 0.02 (−2.1%) | 4.23 ± 0.01 (−3.4%) | 4.18 ± 0.01 (−4.5%) | 4.17 ± 0.01 (−4.6%) | 4.08 ± 0.02 (−6.8%) |
| Ga | 4.40 | 4.28 ± 0.07 (−2.8%) | 4.29 ± 0.02 (−2.5%) | 4.27 ± 0.02 (−3.1%) | 4.11 ± 0.05 (−6.6%) | 4.03 ± 0.03 (−8.6%) |
| Sb | 3.34 | 3.24 ± 0.03 (−3.0%) | 3.23 ± 0.01 (−3.4%) | 3.17 ± 0.03 (−5.0%) | 3.15 ± 0.02 (−5.8%) | 3.11 ± 0.03 (−7.0%) |
| La | 3.16 | 3.12 ± 0.02 (−1.3%) | 3.10 ± 0.01 (−1.8%) | 3.07 ± 0.01 (−2.8%) | 3.05 ± 0.02 (−3.4%) | 3.03 ± 0.02 (−4.0%) |
